# Isotope shifts of the vibrations: AlAsXeO5, polymorph S16

The nominal charges in AlAsXeO5 are Al +3, As +5, Xe +2 and O -2.

The modes are from r²SCAN+rVV10, in our DFT code. The log of the vibrations tells of the spins.

Changing an isotope changes the masses and leaves the force constants alone, so the shifts show which atoms each line belongs to. The dynamical matrix was built again from the force constants that were calculated for the vibrations at Γ, with each of the elements below in turn given another mass, and modes were paired by the overlap of their eigenvectors. A star marks a pair whose squared overlap is under 0.7, where the new mass mixes neighbouring modes and the shift means little. The masses are physical constants.

| Element | Usual mass (amu) | Substituted mass (amu) |
| --- | --- | --- |
| O | 15.999 | 17.999 |

| cm⁻¹ | Symmetry | O's share (%), and shift with ¹⁸O (cm⁻¹) |
| --- | --- | --- |
| 14.3 | E | 34, -0.29 |
| 18.0 | A1 | 34, -0.37 |
| 18.2 | E | 8, -0.09 |
| 23.2 | A1 | 9, -0.12 |
| 29.9 | E | 11, -0.19 |
| 31.5 | E | 0, -0.01 |
| 36.2 | E | 11, -0.23 |
| 39.3 | A1 | 11, -0.26 |
| 42.2 | A1 | 0, 0.00 |
| 47.1 | A2 | 100, -2.69 |
| 47.2 | A2 | 100, -2.70 |
| 48.2 | A1 | 12, -0.35 |
| 50.0 | A2 | 100, -2.86 |
| 50.2 | A2 | 100, -2.87 |
| 77.7 | A1 | 93, -4.11 |
| 78.2 | A1 | 92, -4.13 |
| 83.9 | E | 40, -2.05 |
| 84.1 | E | 40, -2.04 |
| 107.6 | E | 93, -5.71 |
| 107.7 | E | 93, -5.71 |
| 111.1 | E | 97, -6.17 |
| 111.1 | E | 97, -6.17 |
| 122.0 | E | 87, -6.15 |
| 122.2 | E | 87, -6.17 |
| 186.8 | E | 97, -10.40 |
| 186.8 | E | 97, -10.41 |
| 195.4 | A1 | 17, -2.12 |
| 195.9 | A1 | 17, -2.13 |
| 303.6 | E | 79, -14.08 |
| 303.6 | E | 79, -14.07 |
| 314.1 | E | 80, -14.31 |
| 314.4 | E | 80, -14.33 |
| 317.9 | E | 81, -14.69 |
| 318.1 | E | 81, -14.71 |
| 334.6 | A1 | 60, -11.98 |
| 334.9 | A1 | 60, -11.98 |
| 362.1 | E | 88, -18.50 |
| 362.1 | E | 88, -18.51 |
| 449.9 | A1 | 19, -5.73 |
| 450.2 | A1 | 16, -4.86 |
| 530.6 | A1 | 63, -18.36 |
| 561.4 | A1 | 67, -21.22 |
| 602.6 | E | 23, -7.43 |
| 603.0 | E | 23, -7.45* |
| 603.1 | E | 23, -7.53* |
| 603.6 | E | 23, -7.57 |
| 643.4 | A1 | 36, -12.71 |
| 643.5 | A1 | 36, -12.71 |
| 947.5 | E | 84, -45.16 |
| 947.5 | E | 84, -45.15 |
| 947.6 | E | 84, -45.06 |
| 947.7 | E | 84, -45.05 |
| 984.6 | A1 | 87, -48.55 |
| 984.6 | A1 | 87, -48.55 |
| 1031.1 | A1 | 100, -58.88 |
| 1031.1 | A1 | 100, -58.88 |
| 1032.5 | A1 | 94, -55.37 |
| 1033.8 | A1 | 94, -55.55 |
| 1085.4 | A1 | 86, -53.10 |
| 1116.0 | A1 | 84, -53.08 |
| 1589.7 | A1 | 100, -90.92 |
| 1589.8 | A1 | 100, -90.92 |

For a small change of mass, or a mode that the element dominates, and unless the mode mixes with a near one of its own symmetry, a shift is close to ω[√(1 − s(1 − m/m′)) − 1], where m and m′ are the two masses and s is the element's share of the kinetic energy. That is exact for a diatomic molecule, and for any mode to first order in the change of mass. For the mode at 1590 cm⁻¹ (A1) with ¹⁸O that is 1589.8 × [√(1 − 1.000 × 0.1111) − 1] = -90.92 cm⁻¹, against -90.92 from the whole matrix. The shifts are harmonic, and leave out the change of volume and the disorder of a mixture of isotopes.

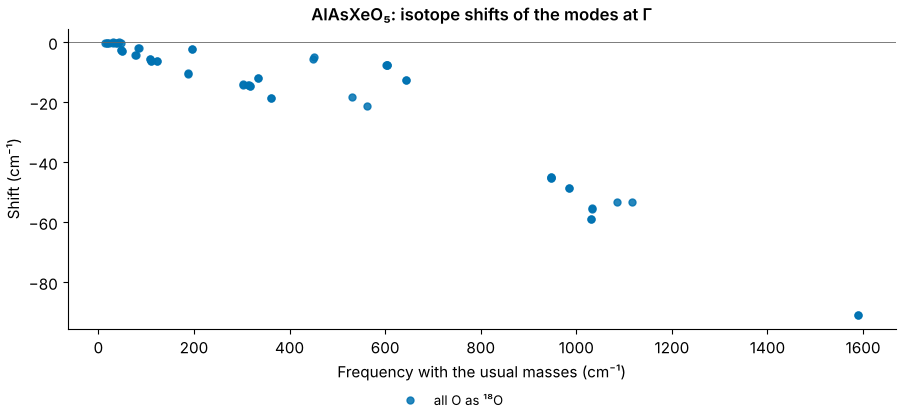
How far each real mode at Γ of polymorph S16 of AlAsXeO5 moves when all atoms of one element are given another isotope's mass.
